# Compression and biaxial strain: Fr5Hg, polymorph S147 (part 2 of 2)

Calculated with VASP (r²SCAN+rVV10).

Fr5Hg is treated as an alloy, with no charges.

## Compression and biaxial strain of Fr5Hg, polymorph S147

The last point's cell, positions and forces are:

```
  volume of cell :     1610.23
      direct lattice vectors                 reciprocal lattice vectors
     4.943266793 -0.026408124 -0.040281872     0.202385487  0.001599883  0.010009681
     0.064272443 -8.588890097  0.073270285    -0.000643210 -0.116456352 -0.002585895
     1.870371682  0.832343981-37.950033781    -0.000216063 -0.000226541 -0.026366055

 POSITION                                       TOTAL-FORCE (eV/Angst)
 -----------------------------------------------------------------------------------
      2.03297     -6.57112    -12.59048         0.002044     -0.000963      0.004850
      2.00392     -0.84173    -12.62469        -0.004463      0.002009     -0.002172
      4.47284     -2.28994    -12.63905         0.000822     -0.001096      0.005911
      4.50780     -5.14955    -12.61837        -0.004202      0.002453     -0.002835
      4.25723      0.31184    -33.47405         0.000217      0.003317      0.000677
      4.19378     -5.50871    -37.12836         0.000153      0.003029      0.001702
      2.00470     -0.94143    -26.03926        -0.001582     -0.006574     -0.000894
      1.95287     -6.75183    -29.69478        -0.000804     -0.004025     -0.000804
      4.55614     -2.29537    -18.61104         0.002339      0.000967     -0.002401
      4.58656     -8.03915    -22.29323        -0.000052      0.003238      0.000101
      4.50823     -8.03977    -15.01051         0.003430      0.000787     -0.002282
      4.53617     -7.98759    -10.16984         0.001875      0.001183     -0.000055
      2.14066     -3.60346     -2.89976         0.000113      0.005449     -0.000476
      1.99086     -0.79968     -6.65302         0.000995      0.000601     -0.001082
      1.81968     -3.95836    -33.42385        -0.000881     -0.003848      0.000603
      6.63414     -1.21766    -37.19011        -0.000639     -0.002831     -0.000302
      4.52222     -5.26455    -26.01626        -0.001258      0.004473     -0.000586
      4.38204     -2.48214    -29.74460         0.000086      0.002690      0.000462
      2.12183     -6.57277    -18.56090        -0.000209     -0.000242      0.000567
      2.08990     -3.71994    -22.31501        -0.000951     -0.004026     -0.000007
      2.00838     -3.72576    -15.02877        -0.000585     -0.001271      0.002514
      2.03216     -3.68576    -10.18741         0.002160      0.000467      0.000027
      4.63847     -7.89823     -2.88789         0.000351     -0.005675     -0.000360
      4.49806     -5.10316     -6.63683         0.001043     -0.000112     -0.003158
 -----------------------------------------------------------------------------------
    total drift:                               -0.012683     -0.000102      0.004483
```

Together, the points are:

| pressure (GPa) | volume (Å³/atom) | energy (meV/atom) | a, b, c (Å) | space group | Fr–Hg (Å) | Hg–Hg (Å) |
| --- | --- | --- | --- | --- | --- | --- |
| -0.202 | 101.662 | 6.06 | 5.5329, 9.4926, 46.5684 | P1 | 3.9550 | 3.1793 |
| 0.000 | 92.977 | 0.00 | 5.4032, 9.2944, 44.5318 | P1 | 3.9074 | 3.1088 |
| 0.199 | 87.062 | 3.61 | 5.3056, 9.1564, 43.1065 | P1 | 3.8722 | 3.0577 |
| 0.502 | 80.366 | 17.99 | 5.1989, 8.9820, 41.3689 | P1 | 3.8310 | 2.9979 |
| 1.002 | 72.378 | 54.33 | 5.0519, 8.7399, 39.4254 | P1 | 3.7838 | 2.9151 |
| 1.501 | 67.093 | 95.28 | 4.9435, 8.5894, 38.0052 | P1 | 3.7458 | 2.8587 |

By 1.50 GPa the crystal's lengths have changed by -10.31% on average, and its mean bond lengths by -4.13% for Fr–Hg and -8.05% for Hg–Hg. The columns of bonds follow the same pairs of atoms at every pressure, those that at rest are within 1.2 times an atom's nearest distance and under 1 Å longer than the sum of the covalent radii.

The Birch–Murnaghan equation of third order is P = (3K/2)(x⁷ − x⁵)[1 + (3/4)(K′ − 4)(x² − 1)], with x = (V₀/V)^(1/3). With V₀ held at 92.977 Å³/atom, a fit to 6 points gives K = 2.64 ± 0.05 GPa and K′ = 3.46 ± 0.10, where the error bars are the standard errors of the fit. It returns the pressures -0.202 0.000 0.195 0.494 1.013 1.496 GPa, and misses none by more than 0.011. The same equation fitted to the energies, with V₀ free, gives V₀ = 93.017 Å³/atom, K = 2.7 GPa and K′ = 3.35. A single crystal under pressure has the same stress everywhere, so K should equal Reuss's bound from the elastic tensor, which is 2.7 GPa.

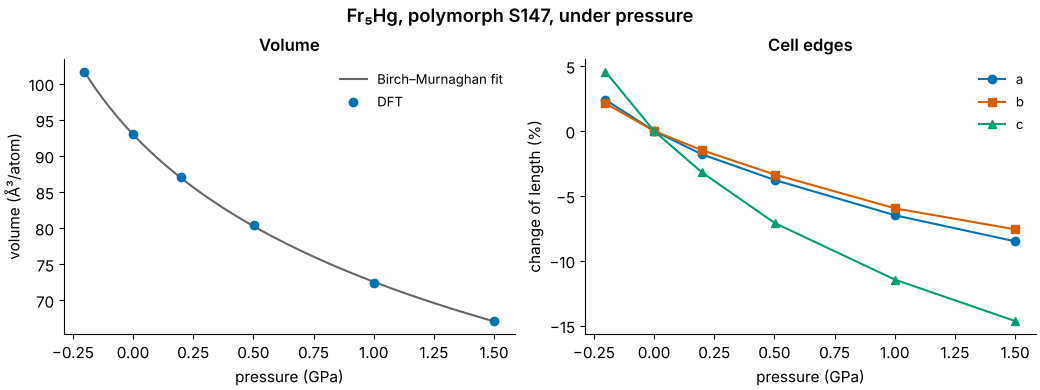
The volume of polymorph S147 against pressure (left), and the change in its cell's edges (right). That is the conventional P1 cell of these runs, whose a, b and c at rest are 5.40, 9.29 and 44.53 Å. At 1.50 GPa the volume is 27.8% smaller than at rest.

### As a strained film

The (0 0 1) planes are the lattice's most widely spaced, with the normal (0.01, 0.01, 1.00), and are the one orientation tried for a film. That plane is stretched or squeezed equally in all directions, as a substrate would hold it, with a positive misfit for a stretch, while the atoms, the thickness and the tilt of the cell's third axis relax. The cell is bulk crystal, with no surface or interface.

At a misfit of -3.0% the points were:

```
point 1
DAV:  13    -0.143467070914E+04   -0.69674E-06   -0.73979E-07  5415   0.353E-03
   1 F= -.14346707E+04 E0= -.14346707E+04  d E =0.000000E+00
  in kB       2.42723     2.12413    -0.71873     0.08799     0.04441     0.02120
  largest force 22.2 meV/Å
point 2
DAV:  11    -0.143467424849E+04   -0.85674E-06   -0.80169E-07  4545   0.488E-03
   1 F= -.14346742E+04 E0= -.14346742E+04  d E =0.000000E+00
  in kB       2.49952     2.26383    -0.46231     0.07369     0.02502     0.00264
  largest force 12.3 meV/Å
point 3
DAV:  13    -0.143467654344E+04    0.21346E-06   -0.55304E-07  4410   0.517E-03
   1 F= -.14346765E+04 E0= -.14346765E+04  d E =0.000000E+00
  in kB       2.55600     2.36383    -0.16359     0.05953     0.00016     0.00080
  largest force 10.2 meV/Å
point 4
DAV:  11    -0.143467700493E+04   -0.21769E-06   -0.46521E-06  6705   0.846E-03
   1 F= -.14346770E+04 E0= -.14346770E+04  d E =0.000000E+00
  in kB       2.55000     2.35867    -0.15416     0.05833     0.00579     0.00731
  largest force 5.0 meV/Å
point 5
DAV:  13    -0.143467770082E+04   -0.50712E-06   -0.13131E-06  5055   0.555E-03
   1 F= -.14346777E+04 E0= -.14346777E+04  d E =0.000000E+00
  in kB       2.53973     2.34426    -0.17446     0.05622     0.01773     0.01758
  largest force 9.1 meV/Å
point 6
DAV:  12    -0.143467829216E+04    0.50506E-06   -0.60856E-06  6645   0.792E-03
   1 F= -.14346783E+04 E0= -.14346783E+04  d E =0.000000E+00
  in kB       2.54743     2.33952    -0.21021     0.05536     0.01554     0.01120
  largest force 10.2 meV/Å
point 7
DAV:  15    -0.143467799123E+04   -0.64433E-06   -0.63722E-06  7335   0.932E-03
   1 F= -.14346780E+04 E0= -.14346780E+04  d E =0.000000E+00
  in kB       2.52688     2.25900    -0.36218     0.05129     0.00111     0.00238
  largest force 14.5 meV/Å
point 8
DAV:  11    -0.143467892603E+04    0.40782E-07   -0.37068E-06  6660   0.949E-03
   1 F= -.14346789E+04 E0= -.14346789E+04  d E =0.000000E+00
  in kB       2.52806     2.30685    -0.32169     0.05734    -0.00664    -0.00886
  largest force 9.1 meV/Å
point 9
DAV:  12    -0.143467952483E+04   -0.32654E-06   -0.10754E-06  5295   0.458E-03
   1 F= -.14346795E+04 E0= -.14346795E+04  d E =0.000000E+00
  in kB       2.54188     2.34243    -0.24011     0.05835    -0.00780    -0.01088
  largest force 6.6 meV/Å
```

The last point's cell, positions and forces are:

```
  volume of cell :     2136.45
      direct lattice vectors                 reciprocal lattice vectors
     5.240573620 -0.025763799 -0.055459547     0.190915417  0.001415837  0.008471366
     0.063789738 -9.014777433  0.069057912    -0.000565300 -0.110947348 -0.001876563
     2.002317338  0.755182520-45.251553992    -0.000234845 -0.000171051 -0.022111935

 POSITION                                       TOTAL-FORCE (eV/Angst)
 -----------------------------------------------------------------------------------
      2.10317     -6.98555    -15.04299        -0.000995      0.006424      0.001002
      2.06921     -0.97601    -15.08983         0.002314     -0.004724      0.003392
      4.69108     -2.49061    -15.10582        -0.000225      0.005988      0.001165
      4.72159     -5.49633    -15.08221         0.002752     -0.004522      0.003325
      4.55529      0.23270    -39.94280        -0.000262     -0.000929     -0.000958
      4.39785     -5.88884    -44.40301        -0.000102      0.000514     -0.000639
      2.24141     -1.03918    -30.90325        -0.000537      0.001688      0.000739
      2.10869     -7.16059    -35.35099        -0.000581      0.000526     -0.000821
      4.98217     -2.38723    -21.94250        -0.001331     -0.002087      0.002173
      5.00943     -8.40691    -26.38287        -0.000407     -0.003098     -0.003384
      4.71594     -8.51950    -17.49542         0.001644      0.001182     -0.003559
      4.76573     -8.48081    -12.62025        -0.001392     -0.000985      0.004867
      2.21516     -3.78841     -3.67730        -0.000290      0.001204     -0.000878
      2.04990     -0.88626     -8.21519         0.000676      0.001204     -0.003204
      1.95550     -4.26479    -39.88169         0.000212      0.000808     -0.000732
      6.99870     -1.39288    -44.46669         0.000317     -0.000683     -0.000465
      4.87674     -5.55467    -30.89651        -0.000027     -0.001438      0.001089
      4.70561     -2.66517    -35.41912        -0.000086     -0.000299     -0.000382
      2.38653     -6.88400    -21.88488        -0.001760     -0.000666      0.003520
      2.35040     -3.89074    -26.38632        -0.000749      0.001143     -0.003387
      2.06510     -4.00011    -17.50153         0.001221      0.000964     -0.004320
      2.11245     -3.96067    -12.62722        -0.001284     -0.000063      0.005046
      4.85800     -8.30582     -3.67108         0.000164     -0.001190     -0.000673
      4.69393     -5.40420     -8.20898         0.000727     -0.000959     -0.002915
 -----------------------------------------------------------------------------------
    total drift:                               -0.003754      0.001812      0.007973
```

At a misfit of -1.5% the points were:

```
point 1
DAV:  13    -0.143475113165E+04   -0.38869E-06   -0.96883E-07  5565   0.398E-03
   1 F= -.14347511E+04 E0= -.14347511E+04  d E =0.000000E+00
  in kB       1.01594     0.81537    -0.56474     0.06670     0.04873     0.03632
  largest force 17.1 meV/Å
point 2
DAV:  11    -0.143475402545E+04   -0.64485E-06   -0.71418E-07  4500   0.428E-03
   1 F= -.14347540E+04 E0= -.14347540E+04  d E =0.000000E+00
  in kB       1.05966     0.89507    -0.39288     0.05999     0.02430     0.02077
  largest force 12.4 meV/Å
point 3
DAV:  13    -0.143475547144E+04   -0.30614E-06   -0.79997E-07  4395   0.446E-03
   1 F= -.14347555E+04 E0= -.14347555E+04  d E =0.000000E+00
  in kB       1.11130     0.97093    -0.14909     0.04294    -0.00435     0.01432
  largest force 12.6 meV/Å
point 4
DAV:  11    -0.143475626928E+04    0.20333E-06   -0.25658E-06  5835   0.874E-03
   1 F= -.14347563E+04 E0= -.14347563E+04  d E =0.000000E+00
  in kB       1.10784     0.95402    -0.17388     0.04545     0.00954     0.03033
  largest force 5.7 meV/Å
point 5
DAV:  13    -0.143475675716E+04   -0.37697E-06   -0.11841E-06  5055   0.542E-03
   1 F= -.14347568E+04 E0= -.14347568E+04  d E =0.000000E+00
  in kB       1.11285     0.94906    -0.20886     0.04954     0.02741     0.04760
  largest force 10.7 meV/Å
point 6
DAV:  15    -0.143475263696E+04   -0.24708E-06   -0.83198E-06  7620   0.120E-02
   1 F= -.14347526E+04 E0= -.14347526E+04  d E =0.000000E+00
  in kB       1.06457     0.85520    -0.41734     0.05823     0.07916     0.07813
  largest force 40.7 meV/Å
point 7
DAV:  14    -0.143475729270E+04   -0.28546E-06   -0.87433E-07  4545   0.465E-03
   1 F= -.14347573E+04 E0= -.14347573E+04  d E =0.000000E+00
  in kB       1.09203     0.91692    -0.27395     0.04906     0.03435     0.04413
  largest force 14.5 meV/Å
point 8
DAV:   9    -0.143475803031E+04   -0.10929E-05   -0.37884E-06  6705   0.698E-03
   1 F= -.14347580E+04 E0= -.14347580E+04  d E =0.000000E+00
  in kB       1.09538     0.91152    -0.27636     0.04715     0.03294     0.03860
  largest force 9.5 meV/Å
point 9
DAV:  11    -0.143475890080E+04    0.14716E-06   -0.29546E-06  6105   0.704E-03
   1 F= -.14347589E+04 E0= -.14347589E+04  d E =0.000000E+00
  in kB       1.12294     0.92552    -0.22950     0.03955     0.01491     0.00381
  largest force 8.2 meV/Å
```

The last point's cell, positions and forces are:

```
  volume of cell :     2185.10
      direct lattice vectors                 reciprocal lattice vectors
     5.321613122 -0.026096543 -0.059490785     0.188017336  0.001407498  0.008720540
     0.064770222 -9.154284411  0.081039806    -0.000558804 -0.109260637 -0.002057649
     2.075657973  0.834708413-44.886500228    -0.000250200 -0.000199129 -0.022293686

 POSITION                                       TOTAL-FORCE (eV/Angst)
 -----------------------------------------------------------------------------------
      2.10862     -7.06838    -14.89151         0.007294      0.000652     -0.000103
      2.07359     -0.96707    -14.94899         0.004975      0.005088      0.004071
      4.73616     -2.50445    -14.96567         0.007782      0.000075      0.001781
      4.76764     -5.55714    -14.93501         0.004712      0.005752      0.003228
      4.66787      0.27459    -39.64530        -0.000812      0.004925     -0.001501
      4.52417     -5.90659    -44.05600        -0.000487      0.000328     -0.000273
      2.32893     -1.03236    -30.65878        -0.001241      0.001897      0.000823
      2.18278     -7.23361    -35.07915        -0.000757      0.000834      0.001054
      5.11697     -2.38130    -21.73920        -0.001991      0.000418      0.002268
      5.14805     -8.51835    -26.15221        -0.001274     -0.003806     -0.002691
      4.76666     -8.62236    -17.30922        -0.002036     -0.002629     -0.001977
      4.81715     -8.58311    -12.50413        -0.004745     -0.002546     -0.001339
      2.27617     -3.81634     -3.67726        -0.000522     -0.000013      0.001499
      2.10018     -0.86821     -8.17556         0.000846     -0.001775     -0.000445
      2.02016     -4.27353    -39.57308        -0.000018     -0.004627     -0.000278
      7.17046     -1.34288    -44.13673        -0.000316     -0.000556     -0.000782
      5.00097     -5.61763    -30.64719        -0.000590     -0.001505      0.000177
      4.81968     -2.66762    -35.14469        -0.000223     -0.000172      0.000883
      2.47672     -6.94741    -21.66646        -0.001697      0.000791      0.002133
      2.44413     -3.93382    -26.15752        -0.001267      0.000184     -0.003399
      2.07506     -4.03424    -17.32091        -0.002537     -0.002268     -0.001067
      2.12299     -3.99109    -12.51338        -0.004416     -0.002361     -0.001984
      4.95976     -8.40485     -3.65394        -0.000733     -0.000188     -0.000616
      4.78769     -5.46540     -8.16303         0.000052      0.001502     -0.001459
 -----------------------------------------------------------------------------------
    total drift:                                0.005359     -0.003951     -0.005839
```

At a misfit of +1.5% the points were:

```
point 1
DAV:  14    -0.143476151129E+04   -0.32300E-06   -0.95845E-07  5685   0.316E-03
   1 F= -.14347615E+04 E0= -.14347615E+04  d E =0.000000E+00
  in kB      -1.29357    -1.45728    -0.75668     0.04370     0.00353     0.00501
  largest force 36.3 meV/Å
point 2
DAV:  12    -0.143476579437E+04   -0.16003E-06   -0.63507E-07  4410   0.420E-03
   1 F= -.14347658E+04 E0= -.14347658E+04  d E =0.000000E+00
  in kB      -1.12971    -1.20989    -0.27282     0.05667    -0.03438    -0.01140
  largest force 17.7 meV/Å
point 3
DAV:  10    -0.143476635473E+04   -0.69977E-06   -0.12013E-06  4500   0.440E-03
   1 F= -.14347664E+04 E0= -.14347664E+04  d E =0.000000E+00
  in kB      -1.13783    -1.23861    -0.28106     0.05730    -0.01341     0.00149
  largest force 6.7 meV/Å
point 4
DAV:  10    -0.143476662256E+04   -0.51343E-06   -0.16425E-06  5040   0.571E-03
   1 F= -.14347666E+04 E0= -.14347666E+04  d E =0.000000E+00
  in kB      -1.12745    -1.25296    -0.28243     0.06682     0.02461     0.01974
  largest force 5.3 meV/Å
```

The last point's cell, positions and forces are:

```
  volume of cell :     2279.00
      direct lattice vectors                 reciprocal lattice vectors
     5.483798800 -0.026825654 -0.067190338     0.182474684  0.001378338  0.009189999
     0.066632399 -9.433161072  0.091769163    -0.000546157 -0.106034661 -0.002240868
     2.213751235  0.920447831-44.093827803    -0.000279192 -0.000222782 -0.022697579

 POSITION                                       TOTAL-FORCE (eV/Angst)
 -----------------------------------------------------------------------------------
      2.27804     -7.20853    -14.62588        -0.002776      0.002354      0.000662
      2.23442     -0.90993    -14.68185         0.002677     -0.002151      0.002054
      4.98658     -2.50426    -14.70356        -0.002822      0.000157      0.001505
      5.00913     -5.63962    -14.67103         0.002733     -0.002825      0.001403
      4.88901      0.31823    -38.96450        -0.000192      0.000138      0.000165
      4.76436     -6.06642    -43.30313        -0.000051      0.000296      0.000243
      2.35281     -1.03199    -30.09829        -0.000077     -0.000539      0.000509
      2.27172     -7.40822    -34.44136        -0.000262     -0.000193     -0.000153
      5.13826     -2.49683    -21.30462         0.000103      0.000380      0.000335
      5.21010     -8.82036    -25.64937        -0.000619     -0.000731     -0.000982
      5.01045     -8.80947    -16.97565        -0.001249      0.000371      0.003970
      5.05682     -8.77115    -12.30394         0.001449      0.002925     -0.003914
      2.38600     -3.94817     -3.63408         0.000267      0.000341     -0.000284
      2.25457     -0.87283     -8.07217         0.000074      0.000343     -0.002379
      2.16310     -4.38475    -38.88329        -0.000137      0.000152      0.000126
      7.49754     -1.36306    -43.38553         0.000101      0.000112      0.000213
      5.10056     -5.76244    -30.08379        -0.000165     -0.000174      0.000402
      4.99953     -2.70496    -34.52306        -0.000097     -0.000329      0.000006
      2.41585     -7.19941    -21.21844         0.000296      0.000009      0.000129
      2.41856     -4.09157    -25.66253        -0.000693     -0.000216     -0.000934
      2.23418     -4.07500    -16.98805         0.000397     -0.003229      0.004194
      2.28080     -4.04258    -12.31569         0.001022      0.002568     -0.004021
      5.14624     -8.67851     -3.62163         0.000177      0.000354     -0.000427
      5.01697     -5.60230     -8.05423        -0.000155     -0.000114     -0.002821
 -----------------------------------------------------------------------------------
    total drift:                               -0.005602     -0.001469      0.001085
```

At a misfit of +3.0% the points were:

```
point 1
DAV:  13    -0.143468779419E+04   -0.73461E-06   -0.23388E-06  6090   0.464E-03
   1 F= -.14346878E+04 E0= -.14346878E+04  d E =0.000000E+00
  in kB      -2.31355    -2.48199    -1.20808     0.04969     0.00170    -0.00172
  largest force 66.2 meV/Å
point 2
DAV:  13    -0.143470278148E+04    0.15785E-06   -0.87982E-07  4605   0.410E-03
   1 F= -.14347028E+04 E0= -.14347028E+04  d E =0.000000E+00
  in kB      -1.99509    -2.04015    -0.25355     0.03354    -0.07846    -0.02463
  largest force 41.1 meV/Å
point 3
DAV:  11    -0.143470530357E+04   -0.70393E-06   -0.16947E-06  5130   0.806E-03
   1 F= -.14347053E+04 E0= -.14347053E+04  d E =0.000000E+00
  in kB      -2.01906    -2.08678    -0.30386     0.05133    -0.02026     0.00564
  largest force 19.4 meV/Å
point 4
DAV:  10    -0.143470602679E+04   -0.10173E-05   -0.37081E-06  6360   0.669E-03
   1 F= -.14347060E+04 E0= -.14347060E+04  d E =0.000000E+00
  in kB      -2.00149    -2.12723    -0.35025     0.05499     0.02576     0.02403
  largest force 15.9 meV/Å
point 5
DAV:  10    -0.143470675067E+04   -0.10095E-05   -0.31088E-06  6135   0.822E-03
   1 F= -.14347068E+04 E0= -.14347068E+04  d E =0.000000E+00
  in kB      -1.96446    -2.10339    -0.27386     0.06094     0.03831     0.03159
  largest force 9.7 meV/Å
point 6
DAV:  11    -0.143470669441E+04   -0.34238E-06   -0.10039E-06  4425   0.635E-03
   1 F= -.14347067E+04 E0= -.14347067E+04  d E =0.000000E+00
  in kB      -1.90871    -2.05304    -0.15458     0.07155     0.03266     0.03625
  largest force 22.8 meV/Å
point 7
DAV:  11    -0.143470706969E+04   -0.32584E-06   -0.82402E-07  4410   0.524E-03
   1 F= -.14347071E+04 E0= -.14347071E+04  d E =0.000000E+00
  in kB      -1.94959    -2.08652    -0.23586     0.06547     0.03242     0.03319
  largest force 3.6 meV/Å
point 8
DAV:  11    -0.143470719690E+04   -0.12707E-06   -0.14054E-06  4710   0.714E-03
   1 F= -.14347072E+04 E0= -.14347072E+04  d E =0.000000E+00
  in kB      -1.93375    -2.07763    -0.20910     0.06828     0.02920     0.03495
  largest force 7.9 meV/Å
```

The last point's cell, positions and forces are:

```
  volume of cell :     2318.70
      direct lattice vectors                 reciprocal lattice vectors
     5.564715731 -0.027320763 -0.079217662     0.179848954  0.001394405  0.009722689
     0.067887171 -9.572353215  0.117076989    -0.000549534 -0.104502745 -0.002561364
     2.347631468  1.055741748-43.577575565    -0.000328416 -0.000283295 -0.022972138

 POSITION                                       TOTAL-FORCE (eV/Angst)
 -----------------------------------------------------------------------------------
      2.36865     -7.28217    -14.44086         0.001667      0.001935     -0.000094
      2.32262     -0.88748    -14.51351        -0.002449      0.004933     -0.000919
      5.11518     -2.50330    -14.53877         0.002666     -0.007481      0.000098
      5.13989     -5.68541    -14.49472        -0.003331      0.002357     -0.000519
      5.03466      0.43522    -38.50506        -0.000404     -0.000012     -0.000312
      4.93226     -6.03118    -42.78239        -0.000044      0.000406     -0.000191
      2.43272     -0.96407    -29.73144        -0.000626     -0.000466     -0.000188
      2.37139     -7.42548    -34.00817        -0.000390      0.000075      0.000192
      5.24718     -2.48537    -21.03554        -0.000229     -0.000454     -0.000256
      5.31906     -8.89779    -25.32402        -0.000716     -0.000709      0.000677
      5.13234     -8.91116    -16.75501         0.001475      0.002661     -0.001249
      5.19057     -8.85416    -12.15923         0.000793      0.001006      0.002228
      2.42755     -3.97604     -3.59758         0.000358      0.000351     -0.000033
      2.31251     -0.84889     -8.00601         0.000255      0.000455     -0.000145
      2.27413     -4.33702    -38.40586        -0.000281     -0.000083     -0.000254
      7.70050     -1.25868    -42.88237        -0.000113      0.000356     -0.000348
      5.22823     -5.76356    -29.71066        -0.000465     -0.000399     -0.000154
      5.13496     -2.65300    -34.10759        -0.000468     -0.000034      0.000168
      2.49000     -7.25802    -20.93564        -0.000014     -0.000483     -0.000025
      2.48976     -4.09767    -25.34179        -0.000597     -0.000727      0.000603
      2.31628     -4.10885    -16.77333         0.001741     -0.001068     -0.000583
      2.37309     -4.05127    -12.17857         0.000787     -0.003596      0.001599
      5.23232     -8.77598     -3.57782         0.000287      0.000594     -0.000101
      5.12051     -5.64875     -7.98611         0.000098      0.000382     -0.000195
 -----------------------------------------------------------------------------------
    total drift:                                0.001705     -0.001191     -0.003890
```

The stress that the unstrained cell keeps does work on any strain, which would favour one sign. So the strain energy is the energy less V₀ σ₀:ε, where ε is the whole strain of the relaxed cell. Together, the points are:

| misfit (%) | energy (meV/atom) | strain energy (meV/atom) | from the elastic tensor (meV/atom) | mean tension in the plane (GPa) | strain along the normal (%) | space group |
| --- | --- | --- | --- | --- | --- | --- |
| -3.0 | 4.47 | 4.35 | 3.82 | -0.261 | 1.76 | P1 |
| -1.5 | 1.16 | 1.10 | 0.95 | -0.119 | 0.93 | P1 |
| 0.0 | 0.00 | 0.00 | 0.00 | 0.000 | 0.00 | P1 |
| 1.5 | 0.84 | 0.90 | 0.95 | 0.104 | -0.86 | P1 |
| 3.0 | 3.32 | 3.44 | 3.82 | 0.186 | -2.05 | P1 |

The elastic tensor gives this plane a biaxial modulus M of 7.3 GPa, an energy of M e² per volume, and a strain along the normal of -0.63 e. The strain energies depart from that as the response stops being linear.

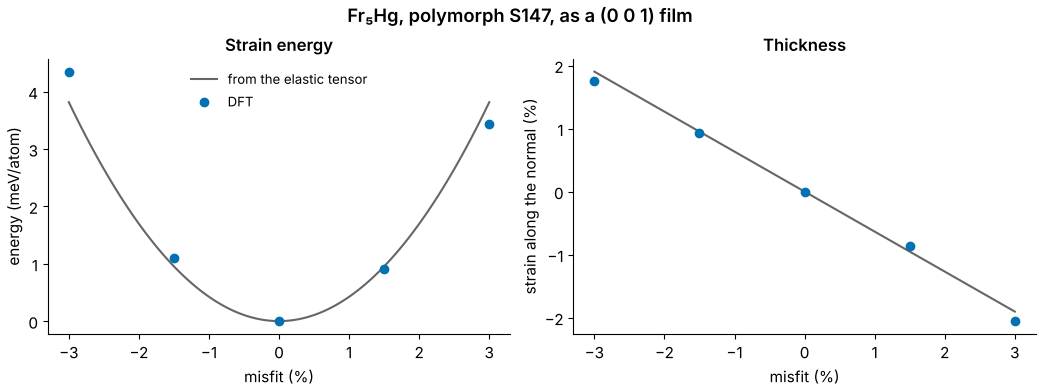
The strain energy of polymorph S147 when its (0 0 1) plane is stretched or squeezed equally in all directions (left), and its strain along the normal (right). The grey lines are what the elastic tensor predicts.

### How far to trust it

The error bars are those of the fits, and leave out the functional's error and the effect of temperature. These runs follow this polymorph alone, in its own cell and symmetry, so they would miss most transitions.
